# Powder patterns and thermal motion: PoPtO3, polymorph S6

DFT here is VASP in r²SCAN+rVV10.

The nominal charges in PoPtO3 are Po +2, Pt +4 and O -2.

The potential here is PET-MAD (pet-mad-s v1.6.0), an open one that learned r²SCAN and covers these elements. It has no spin–orbit coupling, and no bar covers that. Po is given a mass of 208.98, and the heat and damage of radioactive decay are left out.

A powder pattern is how a laboratory would recognise the phase. The lines' places follow from the cell by Bragg's law, λ = 2d sin θ, and their strengths from the structure factor F = Σ f·exp(−2π² g·U·g)·exp(2πi g·r), summed over the atoms. Here g is the reciprocal vector of length 1/d, r an atom's place, U its tensor of mean square displacements, and f its scattering strength. For X-rays f starts at the atomic number and falls with sin θ/λ, and for neutrons it's a fixed length, which doesn't grow with the atomic number. Both come from standard tables for neutral, natural atoms. The wavelength is set to λ = 1.5406 Å (copper Kα₁) throughout.

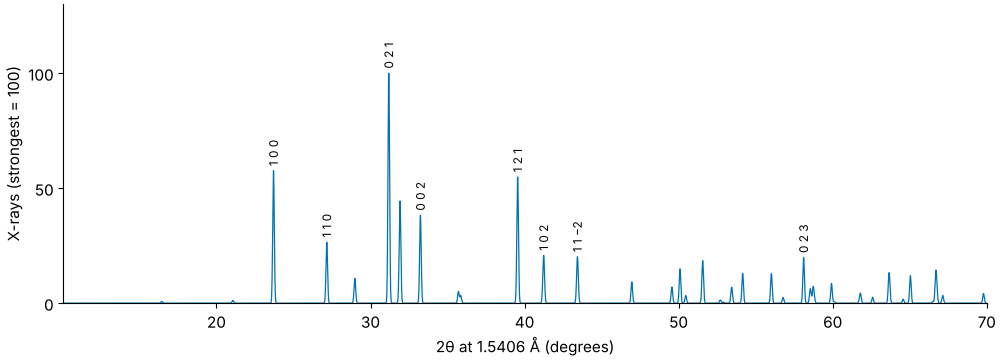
The calculated powder pattern of S6, for X-rays. Lines are given a full width of 0.12°, and some strong peaks are labelled, in the conventional cell of S6, by the reflection that adds the most at their top.

## Polymorph S6

DFT's static cell, in P2_1/m, has a = 3.742, b = 6.754 and c = 5.366 Å, with α = 90.0°, β = 90.6° and γ = 90.0°. The thermal strain comes from PET-MAD's phonons in twelve strained cells. To first order it is the elastic compliance times Σ E·γ/V, where E is a mode's energy with its zero-point part, γ its Grüneisen tensor and V the volume. At 300 K that gives 0.22%, 0.23% and 0.38% along a, b and c. The cell then has a = 3.751, b = 6.769 and c = 5.386 Å, with α = 90.0°, β = 90.1° and γ = 90.0°, which is 0.8% larger in volume. The fractional coordinates are left as DFT's.

### Thermal motion

An atom of mass m has U = Σ E·e·e*/(m·ω²), averaged over the mesh's wave vectors and summed over the branches, where E is a mode's energy with its zero-point part and e the atom's part of its eigenvector. These come from PET-MAD's harmonic phonons, on a mesh of 16×12×10. A finite mesh misses a little of the longest waves' motion. At 300 K the distinct sites have the following, in Å², with B = 8π²U for the mean.

| Element and Wyckoff letter | x | y | z | Least U | Middle | Greatest | Mean U | B |
| --- | --- | --- | --- | --- | --- | --- | --- | --- |
| O f | 0.2600 | 0.0537 | 0.3272 | 0.0061 | 0.0075 | 0.0098 | 0.0078 | 0.62 |
| O e | 0.3560 | 0.2500 | 0.8151 | 0.0053 | 0.0059 | 0.0123 | 0.0078 | 0.62 |
| Pt b | 0.5000 | 0.5000 | 0.0000 | 0.0041 | 0.0051 | 0.0089 | 0.0060 | 0.47 |
| Po e | 0.3152 | 0.7500 | 0.5243 | 0.0055 | 0.0056 | 0.0077 | 0.0063 | 0.49 |

| T (K) | Mean U of O | Mean U of Pt | Mean U of Po |
| --- | --- | --- | --- |
| 0 | 0.0029 | 0.0009 | 0.0009 |
| 100 | 0.0040 | 0.0022 | 0.0022 |
| 200 | 0.0058 | 0.0041 | 0.0042 |
| 300 | 0.0078 | 0.0060 | 0.0063 |
| 400 | 0.0100 | 0.0080 | 0.0083 |
| 600 | 0.0145 | 0.0119 | 0.0124 |
| 900 | 0.0214 | 0.0179 | 0.0186 |

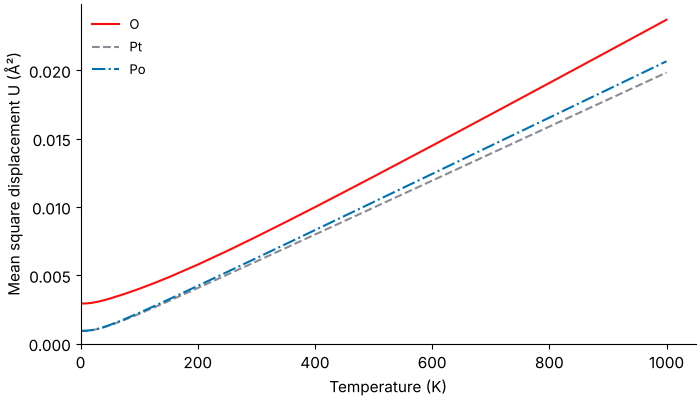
The harmonic mean square displacement along one direction in S6, averaged over directions and over each element's atoms. What remains at 0 K is zero-point motion.

### The strongest X-ray line, worked through

For 0 2 1, d = 2.8657 Å, so 2θ = 31.19° and sin θ/λ = 0.1745 per Å. Each element's sum is over its atoms in the calculated cell of 10, and holds their phases and thermal factors.

| Element | f (electrons) | Sum, real part | Imaginary part |
| --- | --- | --- | --- |
| O | 6.06 | −2.218 | 0.000 |
| Pt | 68.36 | 1.978 | 0.000 |
| Po | 72.99 | 1.949 | 0.000 |

Adding f times each sum gives |F| = 264.1 electrons. The line's strength is |F|² times the number of equivalent reflections, 4, times the Lorentz and polarisation factor (1 + cos²2θ)/(sin²θ·cos θ) = 24.9.

### Lines

From 2θ = 3.1° to 70°, 48 distinct reflections reach 1% of the strongest for X-rays. Reflections that overlap are listed apart.

| h k l | d (Å) | 2θ (°) | Equivalents | X-ray F (electrons) | X-ray strength (strongest = 100) |
| --- | --- | --- | --- | --- | --- |
| 0 1 1 | 4.2148 | 21.06 | 4 | 19.0 | 1.2 |
| 1 0 0 | 3.7505 | 23.70 | 2 | 211.9 | 57.6 |
| 1 1 0 | 3.2806 | 27.16 | 4 | 117.3 | 26.5 |
| 1 0 −1 | 3.0795 | 28.97 | 2 | 88.9 | 6.6 |
| 1 0 1 | 3.0764 | 29.00 | 2 | 74.0 | 4.6 |
| 0 2 1 | 2.8657 | 31.19 | 4 | 264.1 | 100.0 |
| 1 1 −1 | 2.8030 | 31.90 | 4 | 132.6 | 24.0 |
| 1 1 1 | 2.8007 | 31.93 | 4 | 127.0 | 22.0 |
| 0 0 2 | 2.6932 | 33.24 | 2 | 247.3 | 38.2 |
| 1 2 0 | 2.5127 | 35.70 | 4 | 68.9 | 5.1 |
| 0 1 2 | 2.5024 | 35.86 | 4 | 55.7 | 3.3 |
| 1 2 −1 | 2.2777 | 39.53 | 4 | 136.3 | 15.9 |
| 1 2 1 | 2.2765 | 39.56 | 4 | 216.9 | 40.1 |
| 1 0 −2 | 2.1888 | 41.21 | 2 | 156.1 | 9.5 |
| 1 0 2 | 2.1865 | 41.26 | 2 | 184.8 | 13.3 |
| 1 1 −2 | 2.0826 | 43.42 | 4 | 144.3 | 14.4 |
| 1 1 2 | 2.0807 | 43.46 | 4 | 102.8 | 7.3 |
| 1 3 0 | 1.9334 | 46.96 | 4 | 126.3 | 9.2 |
| 1 2 −2 | 1.8379 | 49.56 | 4 | 113.5 | 6.6 |
| 1 3 −1 | 1.8201 | 50.08 | 4 | 124.7 | 7.8 |
| 1 3 1 | 1.8194 | 50.10 | 4 | 120.6 | 7.3 |
| 2 1 0 | 1.8072 | 50.46 | 4 | 82.0 | 3.3 |
| 2 0 −1 | 1.7716 | 51.55 | 2 | 223.4 | 11.7 |
| 2 0 1 | 1.7704 | 51.58 | 2 | 184.3 | 8.0 |
| 0 1 3 | 1.7355 | 52.70 | 4 | 56.6 | 1.4 |
| 2 1 −1 | 1.7139 | 53.42 | 4 | 75.8 | 2.5 |
| 2 1 1 | 1.7128 | 53.45 | 4 | 105.9 | 4.9 |
| 0 4 0 | 1.6922 | 54.16 | 2 | 247.8 | 12.9 |
| 2 2 0 | 1.6403 | 56.02 | 4 | 181.8 | 12.8 |
| 1 0 −3 | 1.6202 | 56.78 | 2 | 113.4 | 2.4 |
| 0 2 3 | 1.5861 | 58.11 | 4 | 235.3 | 19.8 |
| 1 1 −3 | 1.5757 | 58.53 | 4 | 119.4 | 5.0 |
| 1 1 3 | 1.5744 | 58.58 | 4 | 73.4 | 1.9 |
| 1 3 −2 | 1.5710 | 58.72 | 4 | 118.0 | 4.9 |
| 1 3 2 | 1.5702 | 58.76 | 4 | 82.8 | 2.4 |
| 2 2 1 | 1.5688 | 58.82 | 4 | 55.4 | 1.1 |
| 1 4 0 | 1.5425 | 59.92 | 4 | 160.1 | 8.6 |
| 2 1 2 | 1.4999 | 61.80 | 4 | 112.0 | 3.9 |
| 1 4 −1 | 1.4831 | 62.58 | 4 | 81.5 | 2.0 |
| 1 2 −3 | 1.4614 | 63.62 | 4 | 108.2 | 3.4 |
| 1 2 3 | 1.4604 | 63.67 | 4 | 193.4 | 10.9 |
| 2 3 0 | 1.4422 | 64.57 | 4 | 78.1 | 1.7 |
| 0 4 2 | 1.4329 | 65.04 | 4 | 207.1 | 12.0 |
| 2 2 −2 | 1.4015 | 66.68 | 4 | 200.5 | 10.6 |
| 2 2 2 | 1.4003 | 66.74 | 4 | 157.0 | 6.5 |
| 2 3 −1 | 1.3934 | 67.12 | 4 | 81.6 | 1.7 |
| 2 3 1 | 1.3928 | 67.15 | 4 | 82.8 | 1.8 |
| 0 0 4 | 1.3466 | 69.78 | 2 | 186.3 | 4.2 |

## Limits

Texture, absorption, anomalous scattering and diffuse scattering are left out. As relaxed in the potential, S6 has only the symmetry P1 within the tolerance used, so tensors' entries that DFT's P2_1/m forbids, and small differences between its equal sites, shouldn't be trusted. This potential isn't exactly invariant under rotation, so that need not be a real distortion. No separate long-range electric term is added to the phonons, so the splitting of longitudinal from transverse optical modes is missing at Γ and rough near it. No neutron scattering length is tabulated for Po in pymatgen, so there is no neutron pattern. The thermal strain of S6 has less symmetry than DFT's P2_1/m, and is averaged over that group. The part left out reaches 0.05% in one direction, against 0.80% for the whole strain, and would split some lines if it were real.
